# Phonon polaritons: K2CrPdO5, polymorph S43

The nominal charges in K2CrPdO5 are K +1, Cr +6, Pd +2 and O -2.

The modes are from r²SCAN+rVV10, and the response to a field from r²SCAN, in our DFT code.

Light and a polar vibration of the same frequency mix into a phonon polariton. Its wave vector is k = 2πν√ε(ν), where ε(ν) is ε∞ plus each mode's S/(ν₀² − ν²). The strengths S follow from the Born charges and the modes, and are printed in the log of the infrared spectrum.

With ε∞ of 3.852, 7.917 and 4.367 along x, y and z, and without damping, these give the following. A dash marks a negative permittivity, at which no wave travels. Only the diagonal is used, which is approximate in a crystal of this low symmetry.

| cm⁻¹ | ε xx | ε yy | ε zz | k/2π along x, y, z's fields (cm⁻¹) |
| --- | --- | --- | --- | --- |
| 15.4 | 7.70 | 12.09 | 7.55 | 43 54 42 |
| 30.4 | 7.90 | 12.46 | 7.69 | 85 107 84 |
| 45.4 | 8.32 | 13.85 | 8.00 | 131 169 128 |
| 60.4 | 9.27 | 11.00 | 8.71 | 184 200 178 |
| 75.4 | 12.07 | 12.56 | 10.24 | 262 267 241 |
| 90.4 | -7.48 | 11.86 | 13.82 | – 311 336 |
| 105.4 | 6.61 | 14.24 | 6.74 | 271 398 274 |
| 120.4 | 3.10 | 22.22 | -6.73 | 212 568 – |
| 135.4 | 47.93 | -2.39 | 3.28 | 937 – 245 |
| 150.4 | 0.68 | 77.24 | 7.73 | 124 1322 418 |
| 165.4 | -0.54 | 5.47 | 4.28 | – 387 342 |
| 180.4 | 3.84 | 6.91 | 3.79 | 353 474 351 |
| 195.4 | -2.36 | 7.99 | -2.16 | – 552 – |
| 210.4 | 2.24 | 8.65 | 2.87 | 315 619 357 |
| 225.4 | 3.12 | 9.52 | 2.06 | 398 695 324 |
| 240.4 | 4.60 | 15.10 | 3.84 | 516 934 471 |
| 255.4 | -4.16 | 6.17 | 4.28 | – 634 529 |
| 270.4 | 2.50 | 7.80 | 4.66 | 427 755 584 |
| 285.4 | 3.18 | 8.30 | 5.14 | 509 822 647 |
| 300.4 | 3.56 | 8.62 | 6.36 | 567 882 757 |
| 315.4 | 3.19 | 8.93 | -3.74 | 563 942 – |
| 330.4 | 3.75 | 9.50 | 3.34 | 640 1018 604 |
| 345.4 | 3.93 | 10.01 | 4.19 | 685 1093 707 |
| 360.4 | 4.10 | 8.72 | 3.61 | 730 1065 685 |
| 375.4 | 4.21 | 9.13 | 4.35 | 770 1135 783 |
| 390.4 | 4.18 | 9.53 | 5.08 | 799 1205 880 |
| 405.4 | 8.29 | 10.67 | 4.25 | 1167 1324 836 |
| 420.4 | 3.83 | 10.51 | 4.15 | 822 1363 856 |
| 435.4 | 4.16 | 8.78 | 4.42 | 889 1290 915 |
| 450.4 | 4.33 | 9.40 | 4.53 | 937 1381 959 |
| 465.4 | 4.47 | 9.28 | 4.62 | 984 1418 1000 |
| 480.4 | 4.63 | 9.94 | 4.69 | 1034 1515 1040 |
| 495.4 | 4.84 | 10.47 | 4.75 | 1090 1603 1080 |
| 510.4 | 5.15 | 11.24 | 4.82 | 1158 1711 1120 |
| 525.4 | 5.73 | 12.63 | 4.88 | 1258 1868 1161 |
| 540.4 | 7.46 | 16.37 | 4.96 | 1476 2186 1204 |
| 555.4 | -62.67 | 73.10 | 4.89 | – 4748 1229 |
| 570.4 | 1.21 | -1.79 | 5.17 | 627 – 1297 |
| 585.4 | 2.71 | 3.85 | 5.42 | 964 1148 1362 |
| 600.4 | 3.25 | 5.58 | 6.38 | 1082 1418 1516 |
| 615.4 | 3.53 | 6.44 | 3.09 | 1157 1562 1082 |
| 630.4 | 3.72 | 6.98 | 4.45 | 1216 1665 1330 |
| 645.4 | 3.86 | 7.35 | 4.74 | 1268 1750 1405 |
| 660.4 | 3.97 | 7.64 | 4.88 | 1317 1825 1460 |
| 675.4 | 4.07 | 7.88 | 4.99 | 1363 1895 1509 |
| 690.4 | 4.16 | 8.09 | 5.09 | 1408 1963 1557 |
| 705.4 | 4.24 | 8.28 | 5.18 | 1453 2030 1606 |
| 720.4 | 4.33 | 8.47 | 5.27 | 1498 2097 1654 |
| 735.4 | 4.41 | 8.67 | 5.38 | 1545 2165 1705 |
| 750.4 | 4.50 | 8.88 | 5.49 | 1592 2236 1758 |
| 765.4 | 4.60 | 9.11 | 5.62 | 1642 2311 1814 |
| 780.4 | 4.71 | 9.39 | 5.77 | 1694 2392 1875 |
| 795.4 | 4.84 | 9.73 | 5.96 | 1751 2482 1941 |
| 810.4 | 5.00 | 10.19 | 6.20 | 1812 2587 2017 |
| 825.4 | 5.20 | 10.83 | 6.51 | 1881 2716 2107 |
| 840.4 | 5.45 | 11.83 | 6.97 | 1962 2891 2219 |
| 855.4 | 5.81 | 13.71 | 7.74 | 2061 3167 2380 |
| 870.4 | 6.35 | 18.83 | 9.75 | 2194 3777 2717 |
| 885.4 | 6.80 | 251.73 | 3.77 | 2308 14048 1718 |
| 900.4 | 9.36 | 2.67 | 9.66 | 2755 1472 2798 |
| 915.4 | 38.66 | -64.41 | 18.06 | 5692 – 3891 |
| 930.4 | 3.98 | -0.28 | -67.02 | 1856 – – |
| 945.4 | 19.09 | 2.81 | -5.48 | 4131 1584 – |
| 960.4 | -8.76 | 4.10 | -0.52 | – 1946 – |
| 975.4 | -1.17 | 4.85 | 5.58 | – 2148 2303 |
| 990.4 | 0.27 | 5.34 | 0.42 | 515 2288 640 |
| 1005.4 | 1.18 | 5.69 | 1.52 | 1091 2398 1240 |
| 1020.4 | 1.70 | 5.95 | 2.06 | 1332 2490 1466 |
| 1035.4 | 2.05 | 6.16 | 2.42 | 1483 2570 1610 |
| 1050.4 | 2.30 | 6.33 | 2.67 | 1594 2642 1718 |
| 1065.4 | 2.49 | 6.47 | 2.87 | 1681 2709 1805 |
| 1080.4 | 2.64 | 6.58 | 3.03 | 1754 2772 1879 |
| 1095.4 | 2.76 | 6.68 | 3.15 | 1818 2832 1945 |
| 1110.4 | 2.85 | 6.77 | 3.26 | 1876 2889 2004 |
| 1125.4 | 2.93 | 6.84 | 3.35 | 1928 2944 2059 |
| 1140.4 | 3.00 | 6.91 | 3.42 | 1977 2998 2110 |
| 1155.4 | 3.06 | 6.97 | 3.49 | 2023 3050 2158 |
| 1170.4 | 3.12 | 7.02 | 3.55 | 2066 3101 2204 |
| 1185.4 | 3.16 | 7.07 | 3.60 | 2108 3151 2248 |
| 1200.4 | 3.20 | 7.11 | 3.64 | 2149 3201 2291 |
| 1215.4 | 3.24 | 7.15 | 3.68 | 2188 3250 2333 |
| 1230.4 | 3.27 | 7.19 | 3.72 | 2226 3298 2373 |

Where some of the whole tensor's principal values are negative and others positive the crystal is hyperbolic, and guides light on cones. These are the ranges over which the number of negative values stays the same, leaving out those narrower than 3 cm⁻¹:

| From (cm⁻¹) | To (cm⁻¹) | Signs |
| --- | --- | --- |
| 87 | 93 | one principal value negative |
| 94 | 98 | one principal value negative |
| 119 | 122 | one principal value negative |
| 127 | 130 | one principal value negative |
| 137 | 147 | one principal value negative |
| 170 | 177 | one principal value negative |
| 187 | 191 | one principal value negative |
| 193 | 201 | one principal value negative |
| 253 | 258 | one principal value negative |
| 313 | 318 | one principal value negative |
| 557 | 566 | two negative |
| 566 | 573 | one principal value negative |
| 886 | 898 | one principal value negative |
| 917 | 925 | two negative |
| 928 | 931 | two negative |
| 931 | 951 | one principal value negative |
| 951 | 963 | two negative |
| 963 | 978 | one principal value negative |
| 978 | 983 | two negative |
| 984 | 991 | one principal value negative |

A flat face binds a surface polariton near where ε rises through −1, and a small sphere resonates where it rises through −2. Taking each axis as if it were isotropic, and leaving out crossings that lie within 1 cm⁻¹ of a mode with strength along that axis:

| Axis | ε = −1 (cm⁻¹) | ε = −2 (cm⁻¹) |
| --- | --- | --- |
| x | 146, 174, 188, 197, 257, 564, 924, 976, 980 | 145, 173, 188, 196, 256, 562, 924, 972 |
| y | 56, 130, 136, 153, 246, 571, 897, 929 | 56, 130, 136, 153, 246, 570, 897, 927 |
| z | 88, 96, 121, 133, 159, 174, 196, 317, 611, 883, 958, 984 | 88, 96, 121, 133, 159, 174, 196, 316, 611, 883, 954, 982 |

With a break of under 0.5 cm⁻¹ taken as none, the widest band in which ε is under −1 is 951.3–975.9 cm⁻¹ along x, 914.3–928.6 cm⁻¹ along y and 928.0–958.2 cm⁻¹ along z. Such a band can end within 1 cm⁻¹ of a mode, and so at a crossing that the table leaves out.

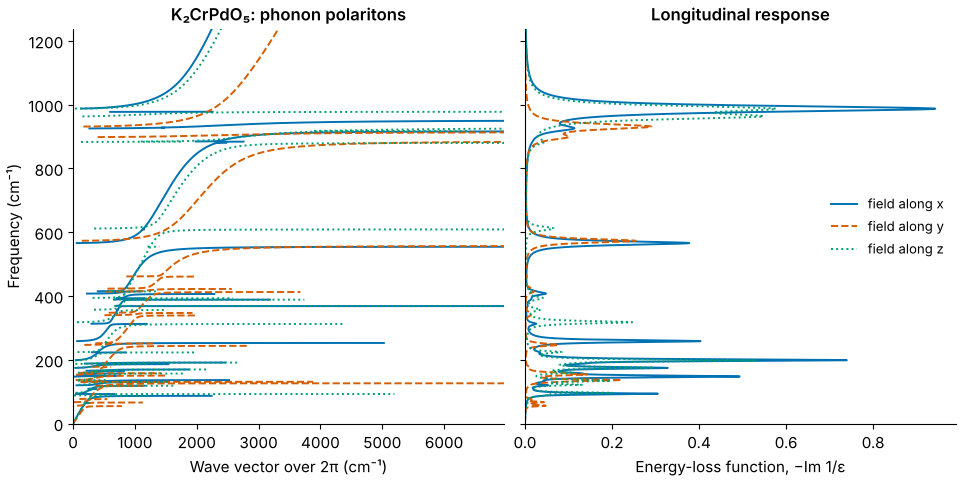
Left: the dispersion of light in polymorph S43 of K2CrPdO5, without damping, for a field along each Cartesian axis. No wave travels where a curve is missing. Right: the energy-loss function with the assumed widths, which peaks at the longitudinal frequencies.

The widest ranges over which it is hyperbolic without a break, on a grid with steps of 0.21 cm⁻¹, are 914–991, 555–573 and 187–201 cm⁻¹.
